# Fermi surface and conduction: Lu6GeAu, polymorph F1

The bands are VASP's, in r²SCAN, with a Hubbard U where the polymorph has one.

Lu6GeAu is treated as an alloy, with no charges.

## Fermi surface and conduction of Lu6GeAu (F1)

The values are those of state F1-1, which stands for 87% of the polymorph at 300 K. The other orderings are left out.

The cell, in Å, is the one relaxed in r²SCAN+rVV10, with 32 atoms. Tensors are in its Cartesian frame.

```
    0.0000     0.0000     7.1931
    9.1618     0.0000     0.0000
    0.0000    12.4681     0.0000
```

The density was found in r²SCAN without spin polarisation or U, in VASP, with plane waves to 500 eV on a 5×4×3 mesh. The levels were then calculated on a 10×8×6 mesh, at 120 distinct points, and BoltzTraP2's Fourier series carried them to a 75×55×45 one. All that took 12825 s on 16 CPUs (AMD EPYC). These are the levels of the 8 bands that come nearest to the Fermi level, in eV from VASP's value of it, at the 120 points where one is nearest.

| k | Band 362 | Band 363 | Band 364 | Band 365 | Band 366 | Band 367 | Band 368 | Band 369 |
| --- | --- | --- | --- | --- | --- | --- | --- | --- |
| (0.4, 0, 0.167) | −0.250 | −0.098 | −0.066 | −0.062 | −0.001 | 0.166 | 0.257 | 0.264 |
| (0.1, 0.125, 0.167) | −0.267 | −0.204 | −0.124 | −0.094 | −0.033 | −0.001 | 0.051 | 0.097 |
| (0.5, 0.5, 0.333) | −0.344 | −0.291 | −0.291 | −0.013 | −0.013 | −0.001 | −0.001 | 0.284 |
| (0.2, 0.125, 0) | −0.242 | −0.142 | −0.109 | −0.081 | −0.014 | −0.002 | 0.057 | 0.073 |
| (0.2, 0.25, 0) | −0.322 | −0.200 | −0.153 | −0.101 | −0.026 | 0.002 | 0.062 | 0.123 |
| (0, 0.375, 0.5) | −0.373 | −0.247 | −0.140 | −0.115 | −0.023 | 0.002 | 0.131 | 0.256 |
| (0.4, 0.375, 0) | −0.320 | −0.240 | −0.148 | −0.085 | −0.021 | −0.003 | 0.103 | 0.255 |
| (0.5, 0.5, 0) | −0.378 | −0.192 | −0.192 | −0.067 | −0.067 | 0.003 | 0.003 | 0.340 |
| (0.1, 0.125, 0.333) | −0.244 | −0.208 | −0.127 | −0.069 | −0.003 | 0.018 | 0.120 | 0.154 |
| (0.1, 0, 0) | −0.239 | −0.139 | −0.133 | −0.113 | −0.102 | 0.004 | 0.008 | 0.026 |
| (0, 0.125, 0.333) | −0.274 | −0.198 | −0.111 | −0.081 | −0.004 | 0.030 | 0.082 | 0.159 |
| (0.4, 0.5, 0.333) | −0.339 | −0.329 | −0.190 | −0.071 | −0.037 | 0.004 | 0.069 | 0.248 |
| (0, 0, 0.5) | −0.177 | −0.160 | −0.134 | −0.016 | 0.004 | 0.069 | 0.083 | 0.086 |
| (0, 0, 0.167) | −0.293 | −0.226 | −0.118 | −0.100 | −0.087 | −0.016 | −0.005 | 0.086 |
| (0.4, 0.125, 0.333) | −0.295 | −0.134 | −0.097 | −0.061 | −0.005 | 0.161 | 0.193 | 0.274 |
| (0, 0.125, 0) | −0.267 | −0.197 | −0.153 | −0.098 | −0.095 | −0.051 | −0.006 | 0.093 |
| (0.4, 0.125, 0.167) | −0.284 | −0.140 | −0.095 | −0.064 | 0.006 | 0.150 | 0.174 | 0.267 |
| (0.3, 0.5, 0.167) | −0.317 | −0.294 | −0.156 | −0.151 | −0.066 | 0.006 | 0.145 | 0.244 |
| (0, 0.5, 0.5) | −0.406 | −0.282 | −0.161 | −0.144 | −0.029 | −0.007 | 0.163 | 0.243 |
| (0.3, 0.5, 0.333) | −0.362 | −0.327 | −0.165 | −0.105 | −0.074 | −0.008 | 0.150 | 0.213 |
| (0.1, 0.25, 0.5) | −0.325 | −0.203 | −0.111 | −0.068 | −0.008 | 0.010 | 0.090 | 0.230 |
| (0.1, 0.25, 0) | −0.326 | −0.245 | −0.154 | −0.112 | −0.059 | 0.009 | 0.057 | 0.089 |
| (0.5, 0.5, 0.167) | −0.374 | −0.230 | −0.230 | −0.052 | −0.052 | 0.009 | 0.009 | 0.323 |
| (0.4, 0, 0.333) | −0.250 | −0.097 | −0.062 | −0.051 | 0.009 | 0.175 | 0.233 | 0.293 |
| (0, 0.125, 0.5) | −0.216 | −0.159 | −0.139 | −0.033 | −0.009 | 0.047 | 0.121 | 0.131 |
| (0, 0.25, 0) | −0.298 | −0.200 | −0.161 | −0.147 | −0.108 | 0.010 | 0.088 | 0.089 |
| (0.4, 0.25, 0.167) | −0.308 | −0.200 | −0.137 | −0.081 | −0.010 | 0.068 | 0.172 | 0.233 |
| (0.3, 0.125, 0.333) | −0.274 | −0.128 | −0.113 | −0.082 | −0.010 | 0.103 | 0.163 | 0.239 |
| (0.2, 0.375, 0.333) | −0.327 | −0.260 | −0.204 | −0.118 | −0.072 | −0.010 | 0.113 | 0.246 |
| (0.1, 0.375, 0.5) | −0.375 | −0.238 | −0.158 | −0.093 | −0.056 | −0.010 | 0.111 | 0.259 |
| (0.3, 0.25, 0) | −0.284 | −0.190 | −0.170 | −0.070 | −0.034 | 0.012 | 0.124 | 0.167 |
| (0, 0, 0.333) | −0.282 | −0.236 | −0.120 | −0.048 | −0.023 | 0.012 | 0.047 | 0.153 |
| (0, 0.375, 0.333) | −0.341 | −0.241 | −0.149 | −0.138 | −0.072 | −0.012 | 0.129 | 0.254 |
| (0.5, 0.5, 0.5) | −0.326 | −0.311 | −0.311 | −0.014 | −0.014 | 0.012 | 0.012 | 0.258 |
| (0.1, 0.125, 0) | −0.262 | −0.203 | −0.127 | −0.101 | −0.039 | −0.032 | 0.013 | 0.075 |
| (0.3, 0.125, 0.167) | −0.257 | −0.142 | −0.112 | −0.071 | −0.013 | 0.078 | 0.126 | 0.177 |
| (0, 0.125, 0.167) | −0.255 | −0.220 | −0.151 | −0.096 | −0.052 | −0.014 | 0.015 | 0.126 |
| (0.1, 0, 0.5) | −0.189 | −0.185 | −0.084 | −0.046 | 0.014 | 0.050 | 0.061 | 0.096 |
| (0.4, 0.375, 0.5) | −0.329 | −0.322 | −0.177 | −0.072 | −0.059 | 0.014 | 0.140 | 0.199 |
| (0.1, 0.5, 0.5) | −0.404 | −0.252 | −0.171 | −0.132 | −0.058 | −0.014 | 0.129 | 0.250 |
| (0.4, 0.5, 0) | −0.327 | −0.279 | −0.140 | −0.092 | −0.038 | 0.015 | 0.033 | 0.316 |
| (0.1, 0.25, 0.167) | −0.288 | −0.229 | −0.154 | −0.101 | −0.069 | 0.015 | 0.065 | 0.139 |
| (0.3, 0, 0.5) | −0.222 | −0.084 | −0.071 | −0.043 | 0.015 | 0.082 | 0.163 | 0.239 |
| (0.4, 0, 0.5) | −0.248 | −0.083 | −0.078 | −0.054 | −0.015 | 0.195 | 0.206 | 0.329 |
| (0.3, 0, 0.333) | −0.235 | −0.104 | −0.051 | −0.051 | 0.016 | 0.076 | 0.176 | 0.238 |
| (0.3, 0.375, 0.333) | −0.344 | −0.317 | −0.185 | −0.098 | −0.063 | 0.016 | 0.152 | 0.214 |
| (0.1, 0, 0.167) | −0.218 | −0.179 | −0.116 | −0.102 | −0.084 | 0.017 | 0.022 | 0.078 |
| (0.1, 0.375, 0.333) | −0.335 | −0.234 | −0.163 | −0.109 | −0.104 | −0.017 | 0.109 | 0.251 |
| (0, 0.25, 0.5) | −0.319 | −0.188 | −0.119 | −0.051 | 0.017 | 0.025 | 0.071 | 0.229 |
| (0.3, 0.375, 0.167) | −0.331 | −0.261 | −0.160 | −0.135 | −0.053 | 0.018 | 0.163 | 0.193 |
| (0.4, 0.125, 0) | −0.283 | −0.143 | −0.095 | −0.065 | −0.019 | 0.151 | 0.174 | 0.260 |
| (0.3, 0.5, 0) | −0.294 | −0.262 | −0.204 | −0.100 | −0.059 | −0.021 | 0.135 | 0.285 |
| (0.3, 0, 0.167) | −0.232 | −0.111 | −0.068 | −0.059 | −0.021 | 0.078 | 0.156 | 0.195 |
| (0.1, 0.25, 0.333) | −0.282 | −0.209 | −0.135 | −0.092 | −0.042 | 0.021 | 0.088 | 0.209 |
| (0.2, 0.125, 0.5) | −0.247 | −0.192 | −0.106 | −0.081 | −0.021 | 0.056 | 0.152 | 0.193 |
| (0.3, 0.375, 0.5) | −0.366 | −0.338 | −0.172 | −0.069 | −0.068 | −0.021 | 0.153 | 0.208 |
| (0.2, 0.125, 0.333) | −0.251 | −0.163 | −0.124 | −0.079 | −0.022 | 0.050 | 0.149 | 0.187 |
| (0.1, 0.125, 0.5) | −0.212 | −0.181 | −0.113 | −0.039 | −0.032 | 0.022 | 0.139 | 0.157 |
| (0.2, 0.375, 0.167) | −0.304 | −0.270 | −0.206 | −0.146 | −0.076 | −0.023 | 0.128 | 0.211 |
| (0.4, 0.375, 0.167) | −0.331 | −0.259 | −0.156 | −0.099 | −0.026 | 0.023 | 0.105 | 0.250 |
| (0.4, 0.375, 0.333) | −0.334 | −0.302 | −0.191 | −0.077 | −0.040 | 0.025 | 0.119 | 0.230 |
| (0.4, 0.25, 0) | −0.299 | −0.196 | −0.127 | −0.076 | −0.026 | 0.061 | 0.172 | 0.227 |
| (0.5, 0.125, 0.167) | −0.325 | −0.116 | −0.116 | −0.026 | −0.026 | 0.201 | 0.201 | 0.325 |
| (0.4, 0.5, 0.167) | −0.353 | −0.289 | −0.143 | −0.116 | −0.034 | 0.026 | 0.043 | 0.296 |
| (0.4, 0.25, 0.333) | −0.330 | −0.207 | −0.149 | −0.093 | −0.026 | 0.085 | 0.178 | 0.240 |
| (0.3, 0.125, 0.5) | −0.268 | −0.119 | −0.110 | −0.096 | −0.026 | 0.128 | 0.174 | 0.222 |
| (0.2, 0, 0.333) | −0.178 | −0.133 | −0.086 | −0.045 | −0.027 | 0.041 | 0.122 | 0.136 |
| (0.2, 0, 0.5) | −0.219 | −0.148 | −0.065 | −0.040 | 0.027 | 0.032 | 0.105 | 0.115 |
| (0.4, 0.5, 0.5) | −0.379 | −0.320 | −0.186 | −0.046 | −0.037 | −0.027 | 0.090 | 0.207 |
| (0, 0, 0) | −0.270 | −0.149 | −0.144 | −0.139 | −0.114 | −0.031 | −0.028 | 0.029 |
| (0.3, 0.375, 0) | −0.290 | −0.237 | −0.205 | −0.082 | −0.041 | −0.028 | 0.161 | 0.186 |
| (0.5, 0, 0.333) | −0.272 | −0.081 | −0.081 | −0.028 | −0.028 | 0.231 | 0.231 | 0.352 |
| (0.2, 0.25, 0.167) | −0.326 | −0.208 | −0.129 | −0.116 | −0.047 | 0.029 | 0.070 | 0.176 |
| (0.3, 0.25, 0.333) | −0.325 | −0.232 | −0.167 | −0.100 | −0.029 | 0.063 | 0.148 | 0.250 |
| (0, 0.375, 0.167) | −0.297 | −0.241 | −0.213 | −0.153 | −0.140 | −0.030 | 0.133 | 0.222 |
| (0.1, 0, 0.333) | −0.231 | −0.159 | −0.117 | −0.078 | −0.030 | 0.039 | 0.046 | 0.137 |
| (0.3, 0.25, 0.5) | −0.317 | −0.274 | −0.141 | −0.116 | −0.030 | 0.049 | 0.165 | 0.221 |
| (0.5, 0.125, 0.333) | −0.318 | −0.115 | −0.115 | −0.031 | −0.031 | 0.198 | 0.198 | 0.319 |
| (0.2, 0.5, 0.333) | −0.394 | −0.249 | −0.204 | −0.121 | −0.096 | −0.031 | 0.131 | 0.240 |
| (0, 0.25, 0.167) | −0.272 | −0.195 | −0.162 | −0.141 | −0.087 | 0.032 | 0.064 | 0.133 |
| (0.2, 0, 0) | −0.156 | −0.121 | −0.106 | −0.091 | −0.046 | 0.033 | 0.053 | 0.082 |
| (0.3, 0.25, 0.167) | −0.309 | −0.203 | −0.153 | −0.094 | −0.033 | 0.049 | 0.129 | 0.202 |
| (0.2, 0.5, 0.5) | −0.403 | −0.241 | −0.202 | −0.092 | −0.092 | −0.033 | 0.124 | 0.246 |
| (0, 0.375, 0) | −0.270 | −0.254 | −0.230 | −0.190 | −0.156 | −0.034 | 0.143 | 0.203 |
| (0, 0.5, 0.333) | −0.374 | −0.277 | −0.195 | −0.142 | −0.067 | −0.034 | 0.158 | 0.278 |
| (0.2, 0.25, 0.5) | −0.325 | −0.273 | −0.134 | −0.066 | −0.065 | 0.034 | 0.120 | 0.230 |
| (0.3, 0.125, 0) | −0.250 | −0.149 | −0.109 | −0.063 | −0.035 | 0.059 | 0.112 | 0.143 |
| (0.2, 0.125, 0.167) | −0.242 | −0.145 | −0.113 | −0.082 | −0.035 | 0.037 | 0.085 | 0.129 |
| (0.2, 0.375, 0.5) | −0.351 | −0.260 | −0.188 | −0.104 | −0.041 | −0.035 | 0.113 | 0.253 |
| (0.1, 0.5, 0.333) | −0.379 | −0.252 | −0.193 | −0.128 | −0.096 | −0.036 | 0.129 | 0.265 |
| (0, 0.25, 0.333) | −0.297 | −0.189 | −0.125 | −0.089 | −0.043 | 0.038 | 0.074 | 0.200 |
| (0.5, 0.125, 0) | −0.324 | −0.120 | −0.120 | −0.039 | −0.039 | 0.209 | 0.209 | 0.334 |
| (0.2, 0.25, 0.333) | −0.306 | −0.235 | −0.156 | −0.090 | −0.049 | 0.039 | 0.106 | 0.235 |
| (0.4, 0, 0) | −0.248 | −0.082 | −0.080 | −0.067 | −0.041 | 0.167 | 0.262 | 0.266 |
| (0.2, 0, 0.167) | −0.141 | −0.118 | −0.106 | −0.094 | −0.041 | 0.043 | 0.088 | 0.115 |
| (0.1, 0.375, 0.167) | −0.321 | −0.241 | −0.190 | −0.171 | −0.113 | −0.041 | 0.122 | 0.220 |
| (0.5, 0, 0.167) | −0.268 | −0.078 | −0.078 | −0.042 | −0.042 | 0.242 | 0.242 | 0.330 |
| (0.5, 0, 0.5) | −0.273 | −0.083 | −0.083 | −0.043 | −0.043 | 0.226 | 0.226 | 0.384 |
| (0.3, 0.5, 0.5) | −0.405 | −0.327 | −0.154 | −0.083 | −0.065 | −0.043 | 0.164 | 0.184 |
| (0.5, 0.25, 0.167) | −0.324 | −0.157 | −0.157 | −0.046 | −0.046 | 0.130 | 0.130 | 0.301 |
| (0.2, 0.5, 0.167) | −0.360 | −0.264 | −0.207 | −0.176 | −0.094 | −0.047 | 0.171 | 0.221 |
| (0.4, 0.125, 0.5) | −0.301 | −0.132 | −0.096 | −0.063 | −0.048 | 0.169 | 0.210 | 0.287 |
| (0.5, 0.375, 0) | −0.356 | −0.180 | −0.180 | −0.071 | −0.071 | 0.049 | 0.049 | 0.323 |
| (0.5, 0.375, 0.167) | −0.341 | −0.209 | −0.209 | −0.057 | −0.057 | 0.051 | 0.051 | 0.306 |
| (0.1, 0.375, 0) | −0.311 | −0.267 | −0.218 | −0.172 | −0.120 | −0.053 | 0.151 | 0.182 |
| (0.5, 0.375, 0.333) | −0.328 | −0.243 | −0.243 | −0.054 | −0.054 | 0.064 | 0.064 | 0.268 |
| (0.5, 0.125, 0.5) | −0.320 | −0.117 | −0.117 | −0.054 | −0.054 | 0.203 | 0.203 | 0.322 |
| (0.5, 0.25, 0) | −0.322 | −0.153 | −0.153 | −0.055 | −0.055 | 0.133 | 0.133 | 0.316 |
| (0.4, 0.25, 0.5) | −0.329 | −0.207 | −0.130 | −0.123 | −0.059 | 0.091 | 0.197 | 0.220 |
| (0.2, 0.375, 0) | −0.310 | −0.251 | −0.223 | −0.143 | −0.062 | −0.061 | 0.161 | 0.172 |
| (0.3, 0, 0) | −0.219 | −0.094 | −0.093 | −0.070 | −0.062 | 0.091 | 0.121 | 0.171 |
| (0.5, 0, 0) | −0.265 | −0.076 | −0.076 | −0.067 | −0.067 | 0.249 | 0.249 | 0.330 |
| (0.5, 0.25, 0.333) | −0.333 | −0.157 | −0.157 | −0.067 | −0.067 | 0.139 | 0.139 | 0.270 |
| (0.5, 0.375, 0.5) | −0.346 | −0.238 | −0.238 | −0.067 | −0.067 | 0.080 | 0.080 | 0.243 |
| (0.1, 0.5, 0.167) | −0.369 | −0.251 | −0.246 | −0.142 | −0.138 | −0.076 | 0.156 | 0.259 |
| (0.2, 0.5, 0) | −0.338 | −0.237 | −0.226 | −0.179 | −0.091 | −0.078 | 0.177 | 0.246 |
| (0, 0.5, 0.167) | −0.341 | −0.285 | −0.268 | −0.162 | −0.100 | −0.081 | 0.164 | 0.315 |
| (0.1, 0.5, 0) | −0.397 | −0.259 | −0.239 | −0.167 | −0.163 | −0.090 | 0.207 | 0.218 |
| (0, 0.5, 0) | −0.360 | −0.317 | −0.252 | −0.206 | −0.110 | −0.096 | 0.183 | 0.277 |
| (0.5, 0.25, 0.5) | −0.351 | −0.142 | −0.142 | −0.106 | −0.106 | 0.155 | 0.155 | 0.251 |

For the density VASP printed:

```
       N       E                     dE             d eps       ncg     rms          rms(c)
DAV:   1    -0.118574763602E+04   -0.11857E+04   -0.17974E+01 20616   0.453E+01    0.111E+01
DAV:   2    -0.118479738302E+04    0.95025E+00   -0.12714E+01 23624   0.150E+01    0.441E+00
DAV:   3    -0.118435462389E+04    0.44276E+00   -0.23115E+00 21568   0.157E+01    0.566E+00
DAV:   4    -0.118446801678E+04   -0.11339E+00   -0.10762E+00 20224   0.856E+00    0.420E+00
DAV:   5    -0.118451966272E+04   -0.51646E-01   -0.41950E-01 17680   0.989E+00    0.226E+00
DAV:   6    -0.118453419697E+04   -0.14534E-01   -0.31176E-01 19144   0.667E+00    0.822E-01
DAV:   7    -0.118455843810E+04   -0.24241E-01   -0.36382E-01 21552   0.321E+00    0.360E-01
DAV:   8    -0.118457196734E+04   -0.13529E-01   -0.12950E-01 21548   0.200E+00    0.282E-01
DAV:   9    -0.118457565203E+04   -0.36847E-02   -0.46147E-02 16928   0.160E+00    0.198E-01
DAV:  10    -0.118457796742E+04   -0.23154E-02   -0.23580E-02 18708   0.838E-01    0.141E-01
DAV:  11    -0.118458000469E+04   -0.20373E-02   -0.11350E-02 14616   0.674E-01    0.796E-02
DAV:  12    -0.118458133482E+04   -0.13301E-02   -0.87861E-03 13192   0.510E-01    0.954E-02
DAV:  13    -0.118458170084E+04   -0.36602E-03   -0.46526E-03 14832   0.266E-01    0.615E-02
DAV:  14    -0.118458186346E+04   -0.16263E-03   -0.52854E-04 10112   0.296E-01    0.459E-02
DAV:  15    -0.118458190142E+04   -0.37956E-04   -0.20190E-04  8936   0.280E-01    0.261E-02
DAV:  16    -0.118458202134E+04   -0.11992E-03   -0.14969E-03 13096   0.122E-01    0.255E-02
DAV:  17    -0.118458205402E+04   -0.32681E-04   -0.31811E-04 10112   0.678E-02    0.200E-02
DAV:  18    -0.118458206236E+04   -0.83423E-05   -0.83807E-05  8248   0.553E-02    0.307E-02
DAV:  19    -0.118458204527E+04    0.17094E-04   -0.38320E-05  8200   0.527E-02    0.286E-02
DAV:  20    -0.118458204767E+04   -0.23961E-05   -0.29436E-05  8124   0.528E-02
   1 F= -.11845820E+04 E0= -.11845071E+04  d E =-.149973E+00
```

### The Fermi surface

Counting the electrons on the fine mesh at 300 K puts the Fermi level −8 meV from VASP's. The sheets are:

| Band | Share of the zone filled | States per eV and cell | Speed (10⁶ m/s) | Width (eV) |
| --- | --- | --- | --- | --- |
| 363 | 0.996 | 0.309 | 0.087 | 0.26 |
| 364 | 0.987 | 0.967 | 0.076 | 0.26 |
| 365 | 0.935 | 4.38 | 0.072 | 0.19 |
| 366 | 0.756 | 11.9 | 0.080 | 0.19 |
| 367 | 0.288 | 10.4 | 0.095 | 0.34 |
| 368 | 0.034 | 2.05 | 0.12 | 0.29 |
| 369 | 0.004 | 0.267 | 0.12 | 0.36 |

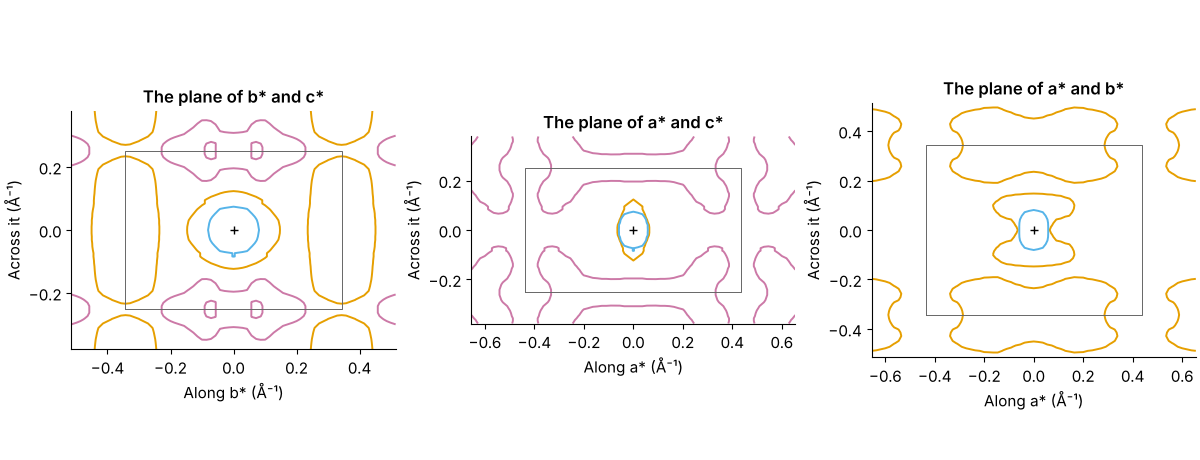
The Fermi surface of Lu6GeAu (F1), cut by three planes through Γ, which the cross marks. The grey outline is one cell of the reciprocal lattice, whose a*, b* and c* lie along the Cartesian directions (0.00, 0.00, 1.00), (1.00, 0.00, 0.00) and (0.00, 1.00, 0.00). Colours tell the bands apart.

### Conduction

With one time τ between collisions, σ/τ = e² ∑ vv (−∂f/∂E) over a unit volume. At 300 K, in 10¹⁹ S/(m s), it is:

```
    2.005     0.000     0.000
    0.000     1.169     0.000
    0.000     0.000     1.362
```

Each principal value gives a plasma energy ħ√(σ/τε₀). With one free path λ instead, σ/λ is the same sum with each term over its speed. In 10¹⁴ S/m² it is:

```
    1.966     0.000     0.000
    0.000     1.272     0.000
    0.000     0.000     1.497
```

7 bands cross the Fermi level, with 0.95 states per eV and atom and a root mean square speed of 0.088×10⁶ m/s. The unscreened plasma energies along the principal axes are 0.76, 0.82 and 0.99 eV. The product of the resistivity and the free path is 63×10⁻¹⁶ Ω m², the inverse of the mean σ/λ, which is for grains side by side.

| T (K) | Fermi level (meV) | States per eV and atom | σ/τ (S/(m s)) | σ/τ on the coarser mesh | S (μV/K) | S on the coarser mesh |
| --- | --- | --- | --- | --- | --- | --- |
| 300 | −8 | 0.948 | 1.51×10¹⁹ | 7.93×10¹⁸ | +7.8 | −15.9 |
| 600 | +4 | 0.894 | 1.74×10¹⁹ | 1.04×10¹⁹ | −8.4 | −27.2 |
| 900 | +12 | 0.873 | 1.89×10¹⁹ | 1.18×10¹⁹ | −9.4 | −22.4 |

### Limits

With the bands that adjoin them, those at the Fermi level span at least 1.7 eV. A large cell folds its bands, so one band's width doesn't show that the electrons are localised. Two bands touch within 0.1 eV of the Fermi level. The Fourier series rounds that crossing, which tends to make the density of states too high and the speeds too low. Spin–orbit coupling, which is strong on Au, may split bands and reshape the sheets. A mesh twice as coarse, on the same density, changes the mean σ/τ by 48%, and a Fourier series smooths the places where bands cross. Spin–orbit coupling is left out. The time between collisions wasn't calculated, since that needs the coupling to phonons, so no resistivity is predicted. One time for all carriers often gives a metal's Seebeck coefficient the wrong sign.
